# Inelastic neutron scattering: Ba5Eu2Se4O16, polymorph S5

The nominal charges in Ba5Eu2Se4O16 are Ba +2, Eu +3, Se +4 and O -2.

The phonons here are calculated in the learned interatomic potential that was used for the structure search.

A neutron that creates a phonon loses that phonon's energy, so the scattering at each momentum transfer Q maps the spectrum. For one mode of angular frequency ω and eigenvector e, the strength is |Σ b·exp(−Q·U·Q/2)·(Q·e)/√m|²·(n + 1)·ħ/(2ω). Σ runs over the primitive cell's N atoms, b is the natural element's coherent scattering length in pymatgen's table, U the atom's mean square displacement, m its mass and n the mode's occupation. The dynamical matrix is taken at Q with the atoms' positions in its phases, so e already holds the phase factor through which the atoms interfere. S(Q, E) is the sum of the strengths in an energy bin, averaged over the directions of Q, and divided by N and by the bin's width. Modes under 0.1 THz are left out.

## Polymorph S5

The phonons are the learned potential's, from a supercell of 2430 atoms. In each of 40 shells of Q, 0.25 1/Å thick, 100 vectors were drawn at random. The table gives S(Q, E) in thousandths of fm² per meV and atom, averaged over ranges of Q in 1/Å. Empty rows are skipped. Below the optical modes the scattering comes from few of the vectors, and is the least sure. Warming fills the low modes, but its thermal factor also weakens every one-phonon line, so the warm spectrum can lie under the cold one at high energies.

| Energy (meV) | 20 K, Q 0 to 2 | 20 K, Q 2 to 4 | 20 K, Q 4 to 6 | 20 K, Q 6 to 8 | 20 K, Q 8 to 10 | 300 K, Q 2 to 10 |
| --- | --- | --- | --- | --- | --- | --- |
| 0.0 to 2.6 | 0.4 | 3.6 | 18.2 | 22.8 | 36.2 | 117.6 |
| 2.6 to 5.2 | 1.8 | 23.4 | 61.1 | 106.8 | 161.0 | 306.0 |
| 5.2 to 7.9 | 3.3 | 35.7 | 106.7 | 165.9 | 251.7 | 345.5 |
| 7.9 to 10.5 | 3.6 | 33.5 | 94.4 | 154.2 | 242.1 | 248.9 |
| 10.5 to 13.1 | 4.4 | 32.0 | 95.0 | 151.3 | 234.7 | 199.1 |
| 13.1 to 15.7 | 4.7 | 33.8 | 97.9 | 155.3 | 240.8 | 177.2 |
| 15.7 to 18.3 | 4.6 | 30.8 | 83.0 | 136.4 | 204.0 | 132.7 |
| 18.3 to 21.0 | 4.0 | 30.1 | 77.4 | 132.4 | 197.5 | 113.7 |
| 21.0 to 23.6 | 2.6 | 21.8 | 55.2 | 95.1 | 135.7 | 73.2 |
| 23.6 to 26.2 | 2.7 | 22.2 | 57.8 | 99.2 | 139.7 | 71.3 |
| 26.2 to 28.8 | 2.6 | 20.8 | 53.9 | 94.2 | 132.2 | 66.8 |
| 28.8 to 31.4 | 1.7 | 12.2 | 31.5 | 59.0 | 79.8 | 38.7 |
| 31.4 to 34.1 | 0.9 | 7.1 | 16.2 | 28.9 | 43.5 | 19.2 |
| 34.1 to 36.7 | 0.6 | 4.3 | 9.6 | 18.1 | 25.7 | 11.6 |
| 36.7 to 39.3 | 0.6 | 3.9 | 9.9 | 17.7 | 23.9 | 11.1 |
| 39.3 to 41.9 | 0.5 | 2.7 | 7.1 | 11.9 | 16.9 | 7.6 |
| 41.9 to 44.5 | 0.3 | 1.3 | 4.1 | 6.1 | 9.3 | 4.0 |
| 44.5 to 47.2 | 1.3 | 8.3 | 21.4 | 36.9 | 53.6 | 19.4 |
| 47.2 to 49.8 | 3.5 | 19.3 | 50.9 | 89.9 | 125.6 | 45.8 |
| 49.8 to 52.4 | 1.3 | 7.0 | 18.7 | 33.4 | 45.4 | 17.8 |
| 52.4 to 55.0 | 0.0 | 0.4 | 0.9 | 1.3 | 2.2 | 0.9 |
| 55.0 to 57.6 | 1.7 | 10.3 | 26.4 | 46.8 | 69.8 | 23.2 |
| 57.6 to 60.3 | 0.1 | 0.8 | 2.0 | 3.4 | 5.3 | 1.8 |
| 60.3 to 62.9 | 0.1 | 0.6 | 1.2 | 2.0 | 3.6 | 1.4 |
| 62.9 to 65.5 | 0.1 | 0.8 | 2.0 | 3.7 | 5.4 | 2.3 |
| 65.5 to 68.1 | 0.2 | 1.0 | 2.4 | 5.1 | 7.1 | 2.9 |
| 68.1 to 70.7 | 0.2 | 1.6 | 3.8 | 6.1 | 9.5 | 4.0 |
| 70.7 to 73.4 | 0.2 | 0.9 | 2.7 | 4.6 | 6.3 | 2.7 |
| 73.4 to 76.0 | 0.0 | 0.1 | 0.2 | 0.3 | 0.5 | 0.2 |
| 86.5 to 89.1 | 0.1 | 0.7 | 1.5 | 2.8 | 4.0 | 1.4 |
| 89.1 to 91.7 | 0.4 | 3.3 | 7.7 | 14.9 | 20.6 | 7.2 |
| 91.7 to 94.3 | 0.7 | 5.5 | 11.8 | 22.3 | 31.5 | 10.9 |
| 94.3 to 96.9 | 0.5 | 4.4 | 9.2 | 17.7 | 23.2 | 8.3 |
| 96.9 to 99.6 | 0.2 | 2.4 | 4.8 | 9.1 | 12.7 | 4.4 |
| 99.6 to 102.2 | 0.2 | 0.7 | 1.6 | 3.2 | 4.8 | 1.5 |
| 102.2 to 104.8 | 1.2 | 4.7 | 11.0 | 22.9 | 31.8 | 10.3 |
| 104.8 to 107.4 | 0.3 | 1.3 | 2.7 | 5.3 | 8.2 | 2.5 |

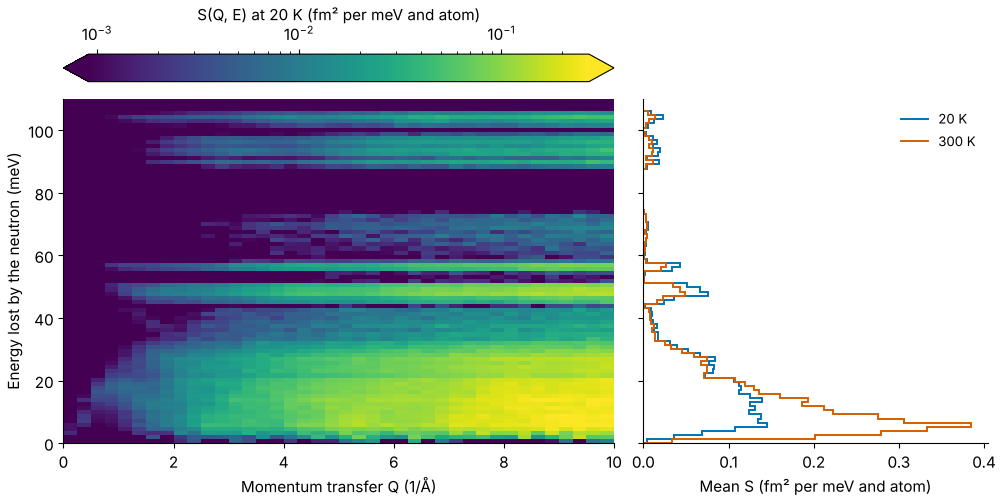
The coherent one-phonon scattering by a powder of S5 at 20 K (left, on a logarithmic scale), and its mean over Q from 2 to 10 1/Å at two temperatures (right). The speckle comes from sampling 100 vectors in each shell of Q.

These are the peaks of the mean spectrum at 20 K. A peak is a bin, 1.31 meV wide, that stands over three combined standard errors above the dip between it and any higher one. The search starts after the first bin that lies wholly above 0.1 THz, and at most the ten highest are listed.

| Energy (meV) | THz | S (fm² per meV and atom) | Standard error of S over ten batches of directions |
| --- | --- | --- | --- |
| 5.9 | 1.43 | 0.1455 | ±0.0026 |
| 13.8 | 3.33 | 0.1392 | ±0.0018 |
| 24.2 | 5.86 | 0.0827 | ±0.0010 |
| 26.9 | 6.49 | 0.0844 | ±0.0012 |
| 47.8 | 11.56 | 0.0758 | ±0.0008 |
| 57.0 | 13.78 | 0.0433 | ±0.0003 |
| 89.7 | 21.70 | 0.0188 | ±0.0004 |
| 93.7 | 22.65 | 0.0189 | ±0.0003 |
| 96.3 | 23.28 | 0.0160 | ±0.0003 |
| 104.1 | 25.18 | 0.0231 | ±0.0003 |

## Limits

As a test, six supercells were drawn from the harmonic phonons' own distribution of displacements, with zero-point motion. This is the rms force that the harmonic constants miss in them, as a share of the whole, at the first of 100, 300 and 600 K where it passes 40%. The test's supercell is smaller than the phonons', and has harmonic constants of its own. A large share need not shift an element's mean frequency much.

| T (K) | All atoms of S5 | O | Se | Ba | Eu |
| --- | --- | --- | --- | --- | --- |
| 600 | 42% | 46% | 37% | 48% | 29% |

The bars cover the sampling alone. Incoherent scattering, absorption, scattering by several phonons and the modes' widths are left out, as is which Q and E an instrument can reach. In S5 42% of the rms force at 600 K isn't harmonic, so its values at that temperature and above are rough. No separate long-range electric term is added to the phonons, so the splitting of longitudinal from transverse optical modes is missing at Γ and rough near it. Neutrons are strongly absorbed by natural Eu, and that absorption is left out. The potential has no spins, and magnetic scattering is left out. The scattering length of Eu is complex and depends on energy, and one real number is used for it.
